# Charges and bonding: Cs2SrRhCl7, polymorph S1

The nominal charges in Cs2SrRhCl7 are Cs +1, Sr +2, Rh +3 and Cl -1.

Values are for ordering S1 (P21) alone. It stands for 100% of this polymorph's weight at 300 K, which includes any orderings that have no DFT of their own.

Bader's analysis divides space at the surfaces across which the electron density has no gradient, so that each nucleus has a basin. The basins were found in the density of all electrons, rebuilt from the projector-augmented waves, with the weights of Yu and Trinkle in critic2. The smooth valence density was then added up in them, since a grid can't resolve the cusps at the nuclei.

The cell has 22 atoms, and these vectors in Å, which fix the axes x, y and z and all fractional coordinates: a₁ = (6.7309, 0.0000, -0.0084); a₂ = (0.0000, 7.2506, 0.0000); a₃ = (-3.2884, 0.0000, 13.2954). The density is that of r²SCAN+rVV10 in VASP at 600 eV, on a 4×3×2 mesh of k-points, and is tabulated on a grid of 100×108×200 points.

```
       N       E                     dE             d eps       ncg     rms          rms(c)
DAV:   1    -0.314972272844E+03   -0.31497E+03   -0.56940E+00  3354   0.108E+01    0.145E+01
DAV:   2    -0.314946450932E+03    0.25822E-01   -0.39782E-01  4376   0.499E+00    0.778E+00
DAV:   3    -0.314958388397E+03   -0.11937E-01   -0.21570E-01  4178   0.355E+00    0.142E+00
DAV:   4    -0.314936266367E+03    0.22122E-01   -0.63511E-02  4160   0.227E+00    0.447E-01
DAV:   5    -0.314937453250E+03   -0.11869E-02   -0.12688E-02  3560   0.366E-01    0.431E-01
DAV:   6    -0.314937464423E+03   -0.11173E-04   -0.98466E-04  4272   0.132E-01    0.363E-01
DAV:   7    -0.314937460082E+03    0.43410E-05   -0.11238E-04  3944   0.584E-02    0.145E-01
DAV:   8    -0.314937467516E+03   -0.74344E-05   -0.70651E-05  3720   0.422E-02    0.382E-02
DAV:   9    -0.314937466602E+03    0.91362E-06   -0.44501E-06  2000   0.116E-02
   1 F= -.31493747E+03 E0= -.31493747E+03  d E =-.790016E-13
```

This is critic2's table, with the atoms in order of atomic number. Volumes are in bohr³, each of 0.14818 Å³. The last column has the valence electrons in each basin, and the columns cp, ncp and mult, which label the sites, aren't used. Nor are Pop and Lap, the sums of the whole density and its Laplacian, which the cusps spoil.

```
* Integrated atomic properties
# Integrable properties 1 to 4
# Id   cp   ncp   Name  Z   mult     Volume            Pop             Lap          electrons
  1    1    1      Cl   17  --   1.98811102E+02  1.85312583E+01 -5.53291702E-02  7.54782294E+00
  2    2    2      Cl   17  --   1.94177493E+02  1.84820792E+01  4.25888239E-01  7.58371628E+00
  3    3    3      Cl   17  --   2.06125822E+02  1.71333322E+01 -1.34733932E+00  7.64096994E+00
  4    4    2      Cl   17  --   1.94177493E+02  1.84820792E+01  4.25888239E-01  7.58371628E+00
  5    5    4      Cl   17  --   1.96387570E+02  1.75176052E+01 -1.23332813E+00  7.58453697E+00
  6    6    1      Cl   17  --   1.98811102E+02  1.85312583E+01 -5.53291700E-02  7.54782294E+00
  7    7    4      Cl   17  --   1.96387570E+02  1.75176052E+01 -1.23332813E+00  7.58453697E+00
  8    8    5      Cl   17  --   2.01681422E+02  1.74348677E+01 -6.72537494E-01  7.58806794E+00
  9    9    6      Cl   17  --   2.04559499E+02  1.77634175E+01 -6.27046325E-02  7.58909001E+00
  10   10   7      Cl   17  --   2.75917229E+02  1.86445638E+01  4.00318794E-01  7.83486364E+00
  11   11   5      Cl   17  --   2.01681422E+02  1.74348677E+01 -6.72537494E-01  7.58806794E+00
  12   12   6      Cl   17  --   2.04559499E+02  1.77634175E+01 -6.27046326E-02  7.58909001E+00
  13   13   7      Cl   17  --   2.75917229E+02  1.86445638E+01  4.00318794E-01  7.83486364E+00
  14   14   3      Cl   17  --   2.06125822E+02  1.71333322E+01 -1.34733932E+00  7.64096994E+00
  15   15   8      Sr   38  --   1.29156913E+02  3.49836854E+01  6.41708601E-01  8.36481748E+00
  16   16   8      Sr   38  --   1.29156913E+02  3.49836854E+01  6.41708601E-01  8.36481748E+00
  17   17   9      Rh   45  --   8.88850604E+01  4.23977893E+01  5.69848308E-02  1.60073385E+01
  18   18   9      Rh   45  --   8.88850604E+01  4.23977893E+01  5.69848307E-02  1.60073385E+01
  19   19   10     Cs   55  --   2.35491509E+02  5.26519553E+01  8.62627381E-01  8.13061134E+00
  20   20   10     Cs   55  --   2.35491509E+02  5.26519553E+01  8.62627381E-01  8.13061134E+00
  21   21   11     Cs   55  --   2.57500961E+02  5.41405336E+01  9.83710899E-01  8.12816584E+00
  22   22   11     Cs   55  --   2.57500961E+02  5.41405336E+01  9.83710899E-01  8.12816584E+00
------------------------------------------------------------------------------------------------
  Sum                            4.37738916E+03  6.19362175E+02 -2.65362177E-11  1.88000002E+02
```

The basins hold 188.000 of the cell's 188 valence electrons, and fill 648.66 of its 648.66 Å³. An atom's charge is the valence count that the calculation gives it, less the electrons N in its basin. Its radius is that of a sphere of the basin's volume.

| Site | Atoms | Fractional position | Valence | N | Charge (e) | Volume (Å³) | Radius (Å) |
| --- | --- | --- | --- | --- | --- | --- | --- |
| Cs1 | 2 | 0.746 0.752 0.990 | 9 | 8.131 | +0.869 | 34.90 | 2.03 |
| Cs2 | 2 | 0.447 0.251 0.374 | 9 | 8.128 | +0.872 | 38.16 | 2.09 |
| Sr | 2 | 0.086 0.261 0.663 | 10 | 8.365 | +1.635 | 19.14 | 1.66 |
| Rh | 2 | 0.646 0.253 0.800 | 17 | 16.007 | +0.993 | 13.17 | 1.47 |
| Cl1 | 2 | 0.738 0.250 0.976 | 7 | 7.548 | -0.548 | 29.46 | 1.92 |
| Cl2 | 2 | 0.401 0.483 0.804 | 7 | 7.584 | -0.584 | 28.77 | 1.90 |
| Cl3 | 2 | 0.547 0.256 0.622 | 7 | 7.641 | -0.641 | 30.54 | 1.94 |
| Cl4 | 2 | 0.892 0.482 0.798 | 7 | 7.585 | -0.585 | 29.10 | 1.91 |
| Cl5 | 2 | 0.603 0.524 0.200 | 7 | 7.588 | -0.588 | 29.89 | 1.93 |
| Cl6 | 2 | 0.892 0.025 0.794 | 7 | 7.589 | -0.589 | 30.31 | 1.93 |
| Cl7 | 2 | 0.012 0.566 0.526 | 7 | 7.835 | -0.835 | 40.89 | 2.14 |

For an error bar the charges were found again in r²SCAN with lighter settings: 500 eV, a 2×2×1 mesh, a grid of 80×90×162 points and no rVV10.

```
* Integrated atomic properties
# Integrable properties 1 to 4
# Id   cp   ncp   Name  Z   mult     Volume            Pop             Lap          electrons
  1    1    1      Cl   17  --   1.98763092E+02  1.75684202E+01 -1.66303851E+00  7.54868363E+00
  2    2    2      Cl   17  --   1.94125410E+02  1.73059104E+01 -1.91237762E-01  7.58562538E+00
  3    3    3      Cl   17  --   2.05942802E+02  1.83906612E+01  1.47524536E+00  7.64136244E+00
  4    4    2      Cl   17  --   1.94125410E+02  1.73059104E+01 -1.91237762E-01  7.58562538E+00
  5    5    4      Cl   17  --   1.96310353E+02  1.67958270E+01 -2.50476118E-01  7.58624043E+00
  6    6    1      Cl   17  --   1.98763092E+02  1.75684202E+01 -1.66303851E+00  7.54868363E+00
  7    7    4      Cl   17  --   1.96310353E+02  1.67958270E+01 -2.50476118E-01  7.58624043E+00
  8    8    5      Cl   17  --   2.01654560E+02  1.74914445E+01 -2.57275834E-01  7.58996243E+00
  9    9    6      Cl   17  --   2.04511518E+02  1.69113603E+01  3.86641410E-01  7.59083581E+00
  10   10   7      Cl   17  --   2.75974060E+02  2.00977657E+01  7.41602671E-01  7.83616913E+00
  11   11   5      Cl   17  --   2.01654560E+02  1.74914445E+01 -2.57275834E-01  7.58996243E+00
  12   12   6      Cl   17  --   2.04511518E+02  1.69113603E+01  3.86641410E-01  7.59083581E+00
  13   13   7      Cl   17  --   2.75974060E+02  2.00977657E+01  7.41602671E-01  7.83616913E+00
  14   14   3      Cl   17  --   2.05942802E+02  1.83906612E+01  1.47524536E+00  7.64136244E+00
  15   15   8      Sr   38  --   1.29122741E+02  3.46568150E+01 -6.48487885E-01  8.36251483E+00
  16   16   8      Sr   38  --   1.29122741E+02  3.46568150E+01 -6.48487885E-01  8.36251483E+00
  17   17   9      Rh   45  --   8.88447629E+01  4.21091310E+01  2.16418557E-01  1.60035155E+01
  18   18   9      Rh   45  --   8.88447629E+01  4.21091310E+01  2.16418557E-01  1.60035155E+01
  19   19   10     Cs   55  --   2.35644960E+02  5.08599210E+01  7.27353736E-01  8.12875330E+00
  20   20   10     Cs   55  --   2.35644960E+02  5.08599210E+01  7.27353736E-01  8.12875330E+00
  21   21   11     Cs   55  --   2.57800321E+02  5.06484279E+01 -5.36745626E-01  8.12633610E+00
  22   22   11     Cs   55  --   2.57800321E+02  5.06484279E+01 -5.36745626E-01  8.12633610E+00
------------------------------------------------------------------------------------------------
  Sum                            4.37738916E+03  6.05671368E+02 -1.34989797E-11  1.87999998E+02
```

critic2 took 2.9 s, reading the grids included, with 16 threads (Intel(R) Xeon(R) Processor).

Then they were found with those settings in the hybrid HSE06.

```
       N       E                     dE             d eps       ncg     rms          rms(c)
DAV:   1    -0.114625598170E+03   -0.11463E+03   -0.29720E+00   930   0.981E+00    0.245E+01
DAV:   2    -0.114653644303E+03   -0.28046E-01   -0.29753E-01  1305   0.251E+00    0.215E+01
DAV:   3    -0.114655589525E+03   -0.19452E-02   -0.25931E-02  1395   0.794E-01    0.172E+01
DAV:   4    -0.114655113591E+03    0.47593E-03   -0.29058E-03   855   0.206E-01    0.131E+01
DAV:   5    -0.114654507878E+03    0.60571E-03   -0.11193E-03   705   0.223E-01    0.101E+01
DAV:   6    -0.114654408787E+03    0.99090E-04   -0.71599E-04   660   0.145E-01    0.772E+00
DAV:   7    -0.114654398609E+03    0.10178E-04   -0.35907E-04   600   0.126E-01    0.587E+00
DAV:   8    -0.114654412827E+03   -0.14218E-04   -0.27649E-04   555   0.974E-02    0.448E+00
DAV:   9    -0.114654436512E+03   -0.23685E-04   -0.17969E-04   555   0.923E-02    0.342E+00
DAV:  10    -0.114654463195E+03   -0.26683E-04   -0.12584E-04   555   0.720E-02    0.261E+00
DAV:  11    -0.114654484857E+03   -0.21661E-04   -0.79111E-05   555   0.632E-02    0.200E+00
DAV:  12    -0.114654499851E+03   -0.14994E-04   -0.50142E-05   555   0.496E-02    0.153E+00
DAV:  13    -0.114654510506E+03   -0.10655E-04   -0.31465E-05   510   0.411E-02    0.117E+00
DAV:  14    -0.114654518124E+03   -0.76181E-05   -0.19780E-05   510   0.322E-02
   1 F= -.11465452E+03 E0= -.11465452E+03  d E =-.111647E-20
```

```
* Integrated atomic properties
# Integrable properties 1 to 4
# Id   cp   ncp   Name  Z   mult     Volume            Pop             Lap          electrons
  1    1    1      Cl   17  --   1.98830981E+02  1.75716354E+01 -1.58336071E+00  7.55158802E+00
  2    2    2      Cl   17  --   1.94154234E+02  1.73090581E+01 -1.81509507E-01  7.58855722E+00
  3    3    3      Cl   17  --   2.05923691E+02  1.83925571E+01  1.48690528E+00  7.64323176E+00
  4    4    2      Cl   17  --   1.94154239E+02  1.73090582E+01 -1.81506603E-01  7.58855645E+00
  5    5    4      Cl   17  --   1.96335562E+02  1.67989724E+01 -2.46818142E-01  7.58918800E+00
  6    6    1      Cl   17  --   1.98831019E+02  1.75716362E+01 -1.58337143E+00  7.55158800E+00
  7    7    4      Cl   17  --   1.96335561E+02  1.67989724E+01 -2.46814993E-01  7.58918676E+00
  8    8    5      Cl   17  --   2.01713440E+02  1.74945153E+01 -2.46703589E-01  7.59291601E+00
  9    9    6      Cl   17  --   2.04577651E+02  1.69144481E+01  3.86205695E-01  7.59381420E+00
  10   10   7      Cl   17  --   2.76178756E+02  2.00997623E+01  7.42687546E-01  7.83878913E+00
  11   11   5      Cl   17  --   2.01713508E+02  1.74945157E+01 -2.46703780E-01  7.59291703E+00
  12   12   6      Cl   17  --   2.04577683E+02  1.69144477E+01  3.86202151E-01  7.59381341E+00
  13   13   7      Cl   17  --   2.76178500E+02  2.00997637E+01  7.42670427E-01  7.83878905E+00
  14   14   3      Cl   17  --   2.05923680E+02  1.83925572E+01  1.48690372E+00  7.64323084E+00
  15   15   8      Sr   38  --   1.29049389E+02  3.46526399E+01 -6.77915145E-01  8.35822866E+00
  16   16   8      Sr   38  --   1.29049427E+02  3.46526423E+01 -6.77910336E-01  8.35823090E+00
  17   17   9      Rh   45  --   8.91274342E+01  4.21015959E+01  1.76244852E-01  1.59960666E+01
  18   18   9      Rh   45  --   8.91274237E+01  4.21015959E+01  1.76248850E-01  1.59960661E+01
  19   19   10     Cs   55  --   2.35332281E+02  5.08558032E+01  6.85245770E-01  8.12445296E+00
  20   20   10     Cs   55  --   2.35332231E+02  5.08558036E+01  6.85236113E-01  8.12445291E+00
  21   21   11     Cs   55  --   2.57471244E+02  5.06448959E+01 -5.40962175E-01  8.12316700E+00
  22   22   11     Cs   55  --   2.57471223E+02  5.06448954E+01 -5.40974002E-01  8.12316694E+00
------------------------------------------------------------------------------------------------
  Sum                            4.37738916E+03  6.05671772E+02 -1.45055079E-11  1.87999998E+02
```

The error bar is the root of the sum of the squares of the two changes in each element's mean. It covers the settings and the choice between these two functionals, and not the choice of how to divide space.

| Element | First run (e) | Lighter settings (e) | HSE06 (e) | ± |
| --- | --- | --- | --- | --- |
| Cs | +0.871 | +0.872 | +0.876 | 0.004 |
| Sr | +1.635 | +1.637 | +1.642 | 0.005 |
| Rh | +0.993 | +0.997 | +1.004 | 0.008 |
| Cl | -0.624 | -0.626 | -0.628 | 0.003 |

Hirshfeld's rule divides space otherwise. It shares the density at each point among the atoms in proportion to their free, neutral densities, and usually gives smaller charges. Here it was applied to the smooth valence density of the first run.

```
* Integrated atomic properties
# Integrable properties 1 to 4
# Id   cp   ncp   Name  Z   mult     Volume            Pop             Lap          electrons
  1    1    1      Cl   17  --   1.60899035E+02  1.81405340E+01 -8.24718583E-01  7.16123508E+00
  2    2    2      Cl   17  --   1.53244902E+02  1.80188621E+01 -9.79535574E-01  7.12546792E+00
  3    3    3      Cl   17  --   1.52227553E+02  1.66196765E+01 -1.10352826E+00  7.13215538E+00
  4    4    2      Cl   17  --   1.53244902E+02  1.80188621E+01 -9.79535574E-01  7.12546792E+00
  5    5    4      Cl   17  --   1.54394577E+02  1.70541952E+01 -9.66845126E-01  7.12604545E+00
  6    6    1      Cl   17  --   1.60899035E+02  1.81405340E+01 -8.24718583E-01  7.16123508E+00
  7    7    4      Cl   17  --   1.54394577E+02  1.70541952E+01 -9.66845126E-01  7.12604545E+00
  8    8    5      Cl   17  --   1.55449793E+02  1.69700321E+01 -9.67877485E-01  7.12811231E+00
  9    9    6      Cl   17  --   1.56756977E+02  1.72977758E+01 -9.74597379E-01  7.12827535E+00
  10   10   7      Cl   17  --   1.79016639E+02  1.80380058E+01 -1.43088945E+00  7.23299422E+00
  11   11   5      Cl   17  --   1.55449793E+02  1.69700321E+01 -9.67877485E-01  7.12811231E+00
  12   12   6      Cl   17  --   1.56756977E+02  1.72977758E+01 -9.74597379E-01  7.12827535E+00
  13   13   7      Cl   17  --   1.79016639E+02  1.80380058E+01 -1.43088945E+00  7.23299422E+00
  14   14   3      Cl   17  --   1.52227553E+02  1.66196765E+01 -1.10352826E+00  7.13215538E+00
  15   15   8      Sr   38  --   2.84757597E+02  3.63129590E+01  3.17809672E+00  9.68294202E+00
  16   16   8      Sr   38  --   2.84757597E+02  3.63129590E+01  3.17809672E+00  9.68294202E+00
  17   17   9      Rh   45  --   1.24834924E+02  4.31356372E+01  3.86747397E-01  1.67356468E+01
  18   18   9      Rh   45  --   1.24834924E+02  4.31356372E+01  3.86747397E-01  1.67356468E+01
  19   19   10     Cs   55  --   3.15980447E+02  5.33302786E+01  1.96261424E+00  8.80204875E+00
  20   20   10     Cs   55  --   3.15980447E+02  5.33302786E+01  1.96261424E+00  8.80204875E+00
  21   21   11     Cs   55  --   3.51132136E+02  5.47631313E+01  1.72053350E+00  8.74507757E+00
  22   22   11     Cs   55  --   3.51132136E+02  5.47631313E+01  1.72053351E+00  8.74507757E+00
------------------------------------------------------------------------------------------------
  Sum                            4.37738916E+03  6.19362175E+02 -1.14838583E-10  1.88000002E+02
```

| Element | Valence | Mean N | Hirshfeld charge (e) | Bader charge (e) |
| --- | --- | --- | --- | --- |
| Cs | 9 | 8.774 | +0.226 | +0.871 |
| Sr | 10 | 9.683 | +0.317 | +1.635 |
| Rh | 17 | 16.736 | +0.264 | +0.993 |
| Cl | 7 | 7.148 | -0.148 | -0.624 |

The nominal charges are oxidation states that were assumed with the composition, and not calculated, so they need not be this structure's. Against them the mean Bader charges are Cs +0.87 for +1 (87%), Sr +1.64 for +2 (82%), Rh +0.99 for +3 (33%) and Cl -0.62 for -1 (62%).

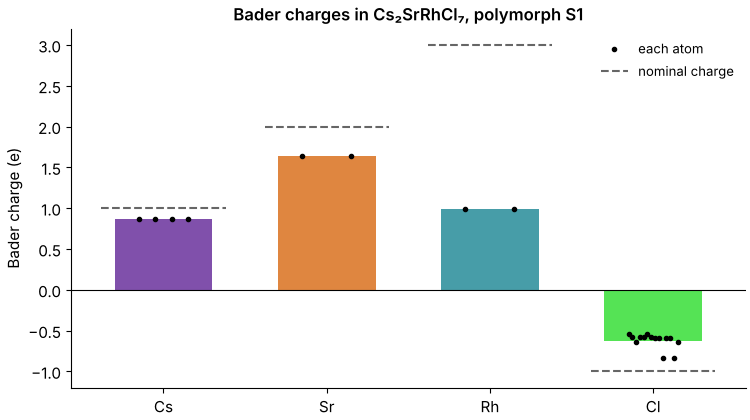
The Bader charge of each atom (dots) and each element's mean (bars), with the assumed nominal charges (dashed).

Neighbours are pairs with no third atom in the sphere that they span, and within 1.2 times either atom's nearest distance, with each distance scaled by the two covalent radii. A contact with under a fifth of the density of the densest one between the same elements is left out, as is one whose line dips twice. Along each pair's straight line the density of all electrons was interpolated, and its least value found. That lies close to the bond critical point of an unbent bond. It is low where closed shells touch, and higher where electrons are shared. Its place divides the distance into two radii.

| Pair | Distance (Å) | In the cell | Least density (e/Å³) | First radius (Å) | Second radius (Å) |
| --- | --- | --- | --- | --- | --- |
| Rh–Cl1 | 2.332 | 2 | 0.585 | 1.12 | 1.21 |
| Rh–Cl4 | 2.352 | 2 | 0.548 | 1.11 | 1.25 |
| Rh–Cl2 | 2.353 | 2 | 0.548 | 1.11 | 1.25 |
| Rh–Cl6 | 2.355 | 2 | 0.544 | 1.11 | 1.25 |
| Rh–Cl5 | 2.355 | 2 | 0.544 | 1.11 | 1.25 |
| Rh–Cl3 | 2.373 | 2 | 0.511 | 1.12 | 1.26 |
| Sr–Cl7 | 2.872 | 2 | 0.182 | 1.38 | 1.49 |
| Sr–Cl7 | 2.881 | 2 | 0.179 | 1.38 | 1.50 |
| Sr–Cl2 | 2.971 | 2 | 0.150 | 1.43 | 1.54 |
| Sr–Cl4 | 2.977 | 2 | 0.148 | 1.43 | 1.55 |
| Sr–Cl5 | 2.994 | 2 | 0.143 | 1.44 | 1.56 |
| Sr–Cl6 | 2.997 | 2 | 0.142 | 1.44 | 1.56 |
| Sr–Cl3 | 3.287 | 2 | 0.073 | 1.54 | 1.74 |
| Cs2–Cl3 | 3.293 | 2 | 0.097 | 1.71 | 1.58 |
| Cs1–Cl1 | 3.386 | 2 | 0.090 | 1.73 | 1.66 |
| Cs1–Cl1 | 3.407 | 2 | 0.086 | 1.74 | 1.67 |
| Cs2–Cl6 | 3.458 | 2 | 0.078 | 1.76 | 1.69 |
| Cs2–Cl5 | 3.459 | 2 | 0.078 | 1.76 | 1.69 |
| Cs2–Cl4 | 3.464 | 2 | 0.076 | 1.77 | 1.70 |
| Cs2–Cl2 | 3.465 | 2 | 0.076 | 1.77 | 1.70 |
| Cs1–Cl2 | 3.584 | 2 | 0.059 | 1.83 | 1.76 |
| Cs2–Cl3 | 3.587 | 2 | 0.060 | 1.83 | 1.76 |
| Cs1–Cl4 | 3.593 | 2 | 0.058 | 1.83 | 1.76 |
| Cs1–Cl1 | 3.610 | 2 | 0.058 | 1.84 | 1.77 |
| Cs1–Cl2 | 3.620 | 2 | 0.056 | 1.85 | 1.77 |
| Cs1–Cl5 | 3.631 | 2 | 0.053 | 1.85 | 1.78 |
| Cs1–Cl6 | 3.645 | 2 | 0.052 | 1.86 | 1.79 |
| Cs1–Cl5 | 3.647 | 2 | 0.053 | 1.86 | 1.79 |
| Cs1–Cl1 | 3.650 | 2 | 0.054 | 1.86 | 1.79 |
| Cs2–Cl3 | 3.665 | 2 | 0.052 | 1.87 | 1.80 |
| Cs1–Cl4 | 3.702 | 2 | 0.048 | 1.89 | 1.81 |
| Cs1–Cl6 | 3.731 | 2 | 0.045 | 1.90 | 1.83 |
| Cs2–Cl7 | 3.813 | 2 | 0.040 | 1.94 | 1.87 |
| Cs2–Cl7 | 3.900 | 2 | 0.034 | 1.99 | 1.91 |
| Sr–Rh | 3.784 | 2 | 0.057 | 1.66 | 2.12 |

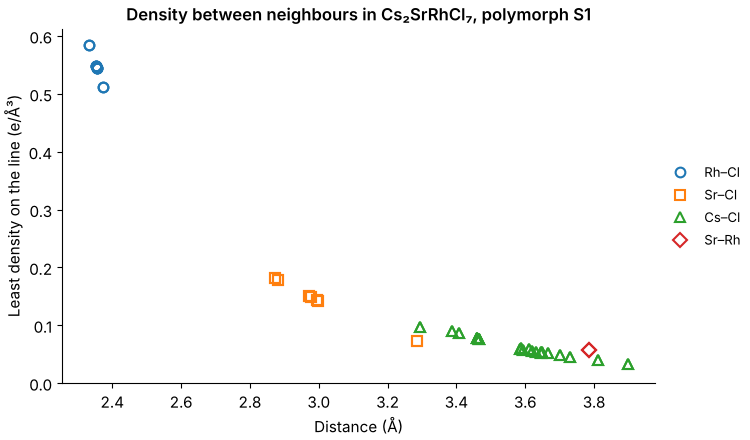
The least electron density on the straight line between each pair of neighbours, against their distance.

This is the density in e/Å³ along the densest contact of each pair of elements, against the share of the way from the first atom to the second.

| Share | Rh–Cl, 2.33 Å | Sr–Cl, 2.87 Å | Cs–Cl, 3.29 Å | Sr–Rh, 3.78 Å |
| --- | --- | --- | --- | --- |
| 0.15 | 17.2 | 8.71 | 11.7 | 3.59 |
| 0.20 | 9.14 | 3.51 | 3.05 | 1.73 |
| 0.25 | 5.03 | 2.05 | 1.46 | 0.719 |
| 0.30 | 2.48 | 1.1 | 0.845 | 0.276 |
| 0.35 | 1.26 | 0.559 | 0.471 | 0.115 |
| 0.40 | 0.767 | 0.296 | 0.255 | 0.0655 |
| 0.45 | 0.601 | 0.196 | 0.144 | 0.0571 |
| 0.50 | 0.598 | 0.188 | 0.101 | 0.0654 |
| 0.55 | 0.697 | 0.246 | 0.105 | 0.0856 |
| 0.60 | 0.881 | 0.372 | 0.159 | 0.124 |
| 0.65 | 1.15 | 0.593 | 0.282 | 0.205 |
| 0.70 | 1.51 | 0.943 | 0.523 | 0.4 |
| 0.75 | 1.87 | 1.43 | 0.937 | 0.956 |
| 0.80 | 2.5 | 1.95 | 1.52 | 2.68 |
| 0.85 | 7.33 | 3.12 | 2.19 | 7.59 |

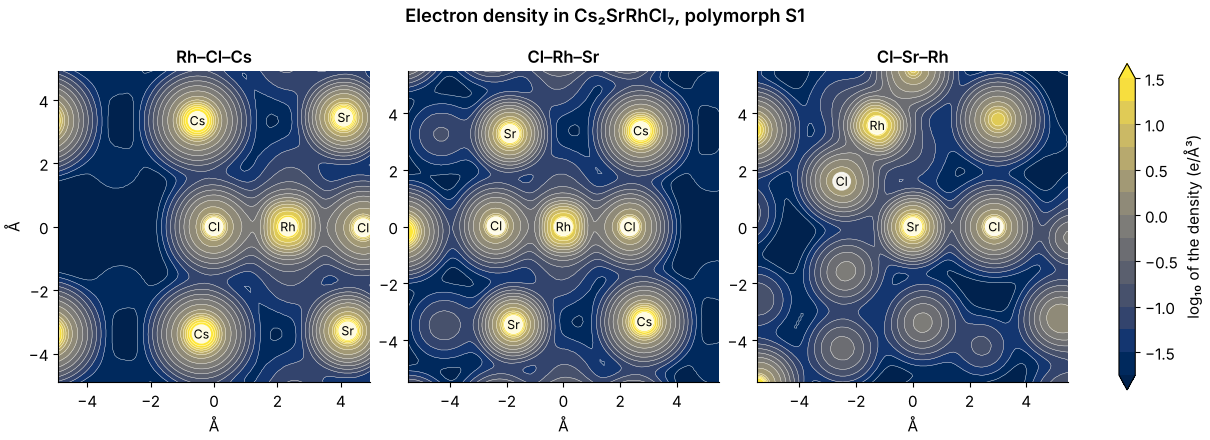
The density of all electrons in planes through Rh–Cl–Cs, Cl–Rh–Sr and Cl–Sr–Rh, with contours a quarter of a decade apart. Atoms within 0.35 Å of a plane are labelled.

The electron localisation function, ELF, is near 1 where electrons pair, 0.5 in a uniform gas, and near 0 between closed shells. It was found from the smooth valence orbitals on a grid of 40×48×84 points, so it is only qualitative near a nucleus, and means nothing inside the cores. These are its values along the same lines.

| Share | Rh–Cl | Sr–Cl | Cs–Cl | Sr–Rh |
| --- | --- | --- | --- | --- |
| 0.25 | 0.48 | 0.88 | 0.90 | 0.79 |
| 0.30 | 0.32 | 0.84 | 0.89 | 0.43 |
| 0.35 | 0.18 | 0.63 | 0.83 | 0.08 |
| 0.40 | 0.13 | 0.25 | 0.62 | 0.02 |
| 0.45 | 0.18 | 0.08 | 0.22 | 0.02 |
| 0.50 | 0.40 | 0.12 | 0.05 | 0.04 |
| 0.55 | 0.65 | 0.40 | 0.07 | 0.07 |
| 0.60 | 0.80 | 0.72 | 0.28 | 0.10 |
| 0.65 | 0.84 | 0.84 | 0.62 | 0.17 |
| 0.70 | 0.83 | 0.87 | 0.78 | 0.31 |
| 0.75 | 0.78 | 0.87 | 0.83 | 0.51 |

| Pair | Mean ELF where the density is least |
| --- | --- |
| Rh–Cl | 0.23 |
| Sr–Cl | 0.07 |
| Cs–Cl | 0.03 |
| Sr–Rh | 0.02 |

Its maxima above 0.6 that lie over 0.45 Å from every nucleus mark bonding pairs, lone pairs, or the closed outer shell of an anion or a cation. One this close to a heavy atom can lie inside its core. In a void with almost no density the function is unreliable. Those over 0.5 Å beyond the nearest atom's covalent radius aren't listed. This is the highest beside each site.

| Nearest site | ELF | Fractional position | Distance (Å) | Next nearest | Its distance (Å) |
| --- | --- | --- | --- | --- | --- |
| Cs2 | 0.91 | 0.600 0.750 0.690 | 0.87 | Cl4 | 2.90 |
| Cl2 | 0.91 | 0.375 0.479 0.857 | 0.79 | Rh | 2.70 |
| Cl6 | 0.91 | 0.975 0.021 0.845 | 0.78 | Rh | 2.73 |
| Cs1 | 0.91 | 0.350 0.167 0.012 | 0.89 | Cl1 | 2.84 |
| Cl5 | 0.91 | 0.600 0.500 0.143 | 0.80 | Rh | 2.71 |
| Cl4 | 0.91 | 0.950 0.500 0.857 | 0.81 | Rh | 2.69 |
| Cl1 | 0.91 | 0.850 0.208 0.988 | 0.79 | Rh | 2.63 |
| Cl3 | 0.90 | 0.450 0.646 0.393 | 0.83 | Rh | 2.68 |
| Sr | 0.90 | 0.975 0.271 0.643 | 0.73 | Cl7 | 2.72 |
| Cl7 | 0.89 | 0.000 0.146 0.440 | 0.75 | Sr | 3.08 |
| Rh | 0.78 | 0.700 0.250 0.774 | 0.57 | Cl6 | 2.06 |

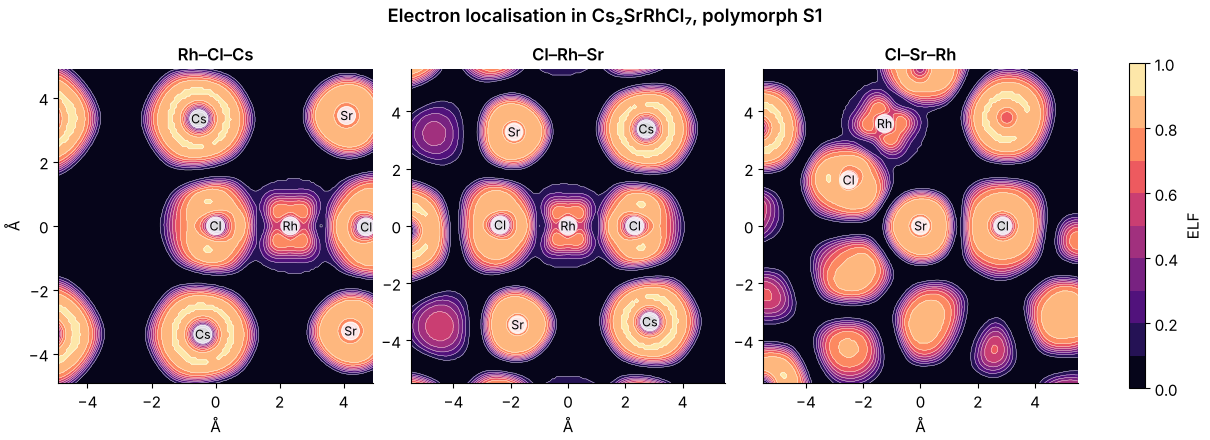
The electron localisation function of the valence electrons in planes through Rh–Cl–Cs, Cl–Rh–Sr and Cl–Sr–Rh. Atoms within 0.35 Å of a plane are labelled, and values inside their cores mean nothing. Any specks or ragged edges where the density is low are numerical noise.

VASP averages an electron's electrostatic energy in the smooth density over a small sphere round each nucleus. Between atoms of one element, a lower energy tends to bind the core electrons more tightly. It isn't a core level, which also feels exchange and correlation, and the true shape of the atom's own shells inside its sphere. So calculated core levels can split by more or less. These are VASP's values in eV, with the atoms in order of atomic number.

```
 average (electrostatic) potential at core
       1-150.7591       2-151.1523       3-151.3552       4-151.1523       5-151.1414
       6-150.7591       7-151.1414       8-151.1560       9-151.1518      10-150.3421
      11-151.1560      12-151.1518      13-150.3421      14-151.3552      15 -63.0077
      16 -63.0077      17-103.5080      18-103.5080      19 -74.7465      20 -74.7465
      21 -75.2046      22 -75.2046
```

| Site | Energy at the core (eV) | Below the element's mean (eV) | Madelung potential of the Bader charges (V) | Of the nominal charges (V) |
| --- | --- | --- | --- | --- |
| Cs1 | -74.746 | -0.23 | -7.03 | -8.93 |
| Cs2 | -75.205 | +0.23 | -5.72 | -7.00 |
| Sr | -63.008 | 0.00 | -11.23 | -13.81 |
| Rh | -103.508 | 0.00 | -9.91 | -23.85 |
| Cl1 | -150.759 | -0.25 | +3.47 | +8.10 |
| Cl2 | -151.152 | +0.14 | +4.85 | +9.67 |
| Cl3 | -151.355 | +0.35 | +6.46 | +11.59 |
| Cl4 | -151.141 | +0.13 | +4.84 | +9.67 |
| Cl5 | -151.156 | +0.15 | +4.91 | +9.71 |
| Cl6 | -151.152 | +0.14 | +4.91 | +9.73 |
| Cl7 | -150.342 | -0.67 | +7.39 | +8.44 |

The Madelung potentials are Ewald sums over point charges at the other nuclei. A higher one binds electrons more tightly, but it leaves out the atom's own charge and the shapes of its neighbours, so it need not follow small shifts. Their energy, E = ½ Σ qV, is -2.86 eV per atom with the Bader charges and -8.27 with the nominal ones.
